# Permittivity and Born charges: SrLi2ThO4, polymorph F1

The nominal charges in SrLi2ThO4 are Sr +2, Li +1, Th +4 and O -2.

The state of this polymorph that was run is F1-1.

## The electrons' response

A steady field polarises the electrons while the nuclei stay where they are. Density-functional perturbation theory gives that response, local fields included, here in r²SCAN in our DFT code, starting from a mesh of 4×4×3 k-points. The cell is the one that was relaxed for the vibrations, in r²SCAN+rVV10, and the axes are its Cartesian ones. The gap in this run is 4.62 eV.

It printed the following, with the sites numbered from 0 in the order Li1, Li2, Li3, Li4, O1, O2, O3, O4, O5, O6, O7, O8, Sr1, Sr2, Th1, Th2.

```
  ε∞ (high-frequency dielectric tensor):
        3.787239     0.046992     0.056524
        0.046992     3.796194    -0.048937
        0.056524    -0.048937     3.633094
  Born effective charges Z* (e; rows j = field, columns β = displacement):
    site 0:
         0.92363    0.11633   -0.03956
         0.05851    0.96198    0.02918
        -0.08961    0.07834    1.12910
    site 1:
         0.92363    0.11633   -0.03956
         0.05851    0.96198    0.02918
        -0.08961    0.07834    1.12910
    site 2:
         1.08412   -0.03223    0.00698
        -0.04035    1.00159   -0.05003
        -0.00403   -0.03476    0.75966
    site 3:
         1.08412   -0.03223    0.00698
        -0.04035    1.00159   -0.05003
        -0.00403   -0.03476    0.75966
    site 4:
        -2.02021   -0.42508    0.06268
        -0.58015   -2.99007   -0.27118
         0.11868   -0.16723   -2.40492
    site 5:
        -2.51758    0.44242   -0.11354
         0.56509   -2.28802    0.22019
        -0.05723    0.13997   -2.26646
    site 6:
        -2.27223    0.03312   -0.62999
         0.06547   -1.88211    0.26090
        -0.71362    0.24295   -2.58214
    site 7:
        -2.85791   -0.41611    0.50382
        -0.38909   -2.42135   -0.09290
         0.52910   -0.15363   -1.88530
    site 8:
        -2.85791   -0.41611    0.50382
        -0.38909   -2.42135   -0.09290
         0.52910   -0.15363   -1.88530
    site 9:
        -2.27223    0.03312   -0.62999
         0.06547   -1.88211    0.26090
        -0.71362    0.24295   -2.58214
    site 10:
        -2.51758    0.44242   -0.11354
         0.56509   -2.28802    0.22019
        -0.05723    0.13997   -2.26646
    site 11:
        -2.02021   -0.42508    0.06268
        -0.58015   -2.99007   -0.27118
         0.11868   -0.16723   -2.40492
    site 12:
         2.38456   -0.14608   -0.06631
        -0.08306    2.37280    0.10071
         0.09586    0.04129    2.87869
    site 13:
         2.38456   -0.14608   -0.06631
        -0.08306    2.37280    0.10071
         0.09586    0.04129    2.87869
    site 14:
         5.27562    0.42762    0.27592
         0.40358    5.24518   -0.19686
         0.12084   -0.14693    4.37136
    site 15:
         5.27562    0.42762    0.27592
         0.40358    5.24518   -0.19686
         0.12084   -0.14693    4.37136
  Z* charge neutrality: 2.224e-2 e pre-enforcement
  solved inside a basis spanned on kpoints, on 4×4×4 k-points, its susceptibility summed on 8×8×6: ε∞ is read to err by 2.4e-2, Z* by 2.7e-2 e
```

From the change between its meshes, our DFT code puts the error of ε∞ at 0.024 and that of the charges at 0.027 e.

The principal values of the electronic permittivity ε∞ are 3.596, 3.782 and 3.839, with a mean of 3.739. Their square roots, 1.896, 1.945 and 1.959, are the refractive indices well below the gap and above the vibrations.

## Born charges

A Born charge Z*(αβ) is the dipole along α that appears for each Å that the atom moves along β, which is also the force along β in a field along α. The charges have to sum to zero over the cell. Our DFT code's raw ones missed that by 0.022 e, which it took off itself. The printed tensors come to the following in e, for one atom of each site:

| Site | Atoms | Mean | Principal values of the symmetric part |
| --- | --- | --- | --- |
| Li1 | 2 | 1.005 | 0.83 1.03 1.15 |
| Li3 | 2 | 0.948 | 0.75 0.99 1.10 |
| O1 | 2 | -2.472 | -3.24 -2.42 -1.76 |
| O2 | 2 | -2.357 | -2.97 -2.24 -1.87 |
| O3 | 2 | -2.245 | -3.16 -1.92 -1.66 |
| O4 | 2 | -2.388 | -3.22 -2.38 -1.57 |
| Sr1 | 2 | 2.545 | 2.26 2.49 2.89 |
| Th1 | 2 | 4.964 | 4.26 4.96 5.68 |

The mean Born charges are +0.98 on Li (nominally +1), -2.37 on O (nominally -2), +2.55 on Sr (nominally +2) and +4.96 on Th (nominally +4). A Born charge differs from the ion's own charge because electrons shift along the bonds as their lengths change. The nominal charges are only those assumed for the formula, and needn't be the ions' own.

## The lattice's part

In a slow field the ions move too, along the modes that were calculated for the vibrations at Γ. A mode with the mass-weighted eigenvector e has the dipole p(α) = Σ Z*(αβ) e(β)/√m, summed over the atoms, and adds 4π(e²/4πε₀) p(α) p(β)/(V ω²) to the permittivity, where e²/4πε₀ = 14.400 eV Å.

For the mode that adds most, at 246 cm⁻¹ (Au), |p|² is 1.71220 e²/amu, ω² is 0.22254 eV/Å²/amu and V is 205.38 Å³. So it adds 4π × 14.400 × 1.71220/(205.38 × 0.22254) = 6.779 to the trace, or 2.260 to the mean. All the real modes that carry a dipole follow.

| cm⁻¹ | Symmetry | Dipole p (e/√amu) | Δε xx | yy | zz | yz | xz | xy | Mean |
| --- | --- | --- | --- | --- | --- | --- | --- | --- | --- |
| 109.0 | Au | -0.0118 -0.0855 0.0718 | 0.003 | 0.147 | 0.104 | -0.124 | -0.017 | 0.020 | 0.085 |
| 133.5 | Au | 0.0202 -0.1945 0.1201 | 0.005 | 0.508 | 0.194 | -0.314 | 0.033 | -0.053 | 0.236 |
| 173.8 | Au | 0.1268 0.2026 -0.3711 | 0.128 | 0.326 | 1.092 | -0.596 | -0.373 | 0.204 | 0.515 |
| 215.7 | Au | -0.1935 -0.9438 -0.0439 | 0.193 | 4.585 | 0.010 | 0.213 | 0.044 | 0.940 | 1.596 |
| 246.0 | Au | -1.2997 -0.1431 0.0499 | 6.688 | 0.081 | 0.010 | -0.028 | -0.257 | 0.736 | 2.260 |
| 254.7 | Au | -0.6384 -0.8382 -0.3245 | 1.505 | 2.594 | 0.389 | 1.004 | 0.765 | 1.976 | 1.496 |
| 259.3 | Au | -0.5536 0.8418 -0.7346 | 1.092 | 2.526 | 1.924 | -2.204 | 1.450 | -1.661 | 1.847 |
| 285.7 | Au | -0.2185 -0.6829 0.2571 | 0.140 | 1.369 | 0.194 | -0.515 | -0.165 | 0.438 | 0.568 |
| 294.5 | Au | -0.0574 0.1155 0.4401 | 0.009 | 0.037 | 0.535 | 0.140 | -0.070 | -0.018 | 0.194 |
| 308.4 | Au | 0.3320 -0.1007 -0.6721 | 0.278 | 0.026 | 1.137 | 0.170 | -0.562 | -0.084 | 0.480 |
| 330.4 | Au | 0.1977 0.3843 0.0145 | 0.086 | 0.324 | 0.000 | 0.012 | 0.006 | 0.167 | 0.137 |
| 345.4 | Au | 0.2365 -0.2373 -0.7671 | 0.112 | 0.113 | 1.181 | 0.365 | -0.364 | -0.113 | 0.469 |
| 360.2 | Au | 0.0133 0.7026 0.3232 | 0.000 | 0.912 | 0.193 | 0.419 | 0.008 | 0.017 | 0.368 |
| 384.7 | Au | -0.1724 0.4609 0.0633 | 0.048 | 0.344 | 0.006 | 0.047 | -0.018 | -0.129 | 0.133 |
| 405.8 | Au | 0.2163 -0.3454 -0.3363 | 0.068 | 0.174 | 0.165 | 0.169 | -0.106 | -0.109 | 0.135 |
| 439.2 | Au | 0.6521 -0.0927 0.1301 | 0.528 | 0.011 | 0.021 | -0.015 | 0.105 | -0.075 | 0.187 |
| 482.4 | Au | -0.4836 0.1339 -0.5550 | 0.241 | 0.018 | 0.317 | -0.076 | 0.276 | -0.067 | 0.192 |
| 491.4 | Au | 0.5909 0.0523 -0.7146 | 0.346 | 0.003 | 0.507 | -0.037 | -0.419 | 0.031 | 0.285 |
| 529.7 | Au | -0.4516 0.1346 -0.6227 | 0.174 | 0.015 | 0.331 | -0.072 | 0.240 | -0.052 | 0.174 |
| 543.4 | Au | 0.2111 -0.1576 -0.3117 | 0.036 | 0.020 | 0.079 | 0.040 | -0.053 | -0.027 | 0.045 |
| 581.6 | Au | 0.1893 0.0085 0.0626 | 0.025 | 0.000 | 0.003 | 0.000 | 0.008 | 0.001 | 0.009 |

With ε∞, the static permittivity is:

```
15.494   2.191   0.588
 2.191  17.929  -1.449
 0.588  -1.449  12.024
```

Its principal values are 11.37, 14.73 and 19.35, with a mean of 15.15, of which the lattice gives 75%. It is the value at fixed cell shape, harmonic and at 0 K.

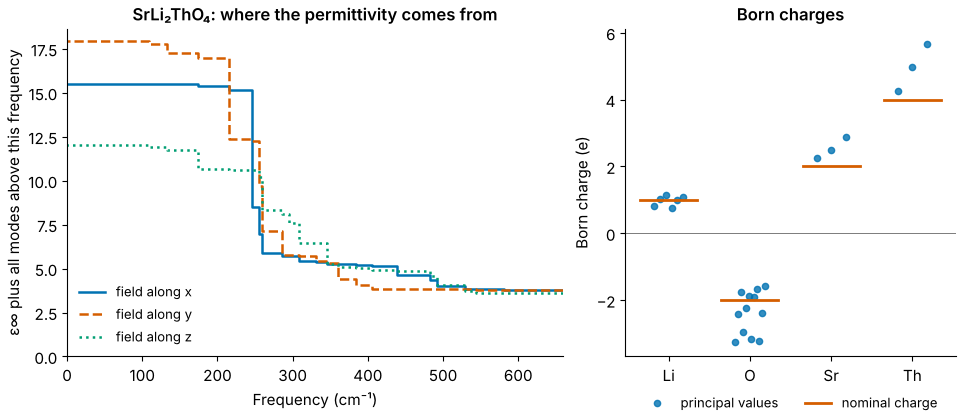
Left: the diagonal entries of the permittivity of polymorph F1 of SrLi2ThO4, as ε∞ plus what each real polar mode adds, summed from the highest mode down, so that they reach the static values at zero frequency. Right: the three principal values of the Born charge of each site, by element.

## Longitudinal modes

A long longitudinal wave of polarisation carries its own field, which stiffens it. For a wave along the unit vector q, the dynamical matrix gains 4π(e²/4πε₀) (q·p)(q·p)′/(V q·ε∞·q) between any two polar modes. The table has the polar modes' frequencies in cm⁻¹, in order, without that field and for waves along each axis. A row needn't be one mode throughout, since the field mixes them.

| No field | q along x | q along y | q along z |
| --- | --- | --- | --- |
| 109.0 | 109.0 | 109.3 | 109.4 |
| 133.5 | 133.6 | 135.0 | 134.4 |
| 173.8 | 174.3 | 174.7 | 180.3 |
| 215.7 | 216.2 | 229.1 | 215.8 |
| 246.0 | 252.6 | 246.2 | 246.0 |
| 254.7 | 258.0 | 257.0 | 255.3 |
| 259.3 | 284.8 | 278.6 | 273.3 |
| 285.7 | 294.4 | 294.4 | 287.2 |
| 294.5 | 305.0 | 308.1 | 298.5 |
| 308.4 | 328.5 | 322.9 | 325.2 |
| 330.4 | 342.3 | 340.6 | 330.4 |
| 345.4 | 360.2 | 348.7 | 358.1 |
| 360.2 | 375.4 | 379.6 | 384.3 |
| 384.7 | 390.4 | 402.7 | 393.8 |
| 405.8 | 409.7 | 438.8 | 423.1 |
| 439.2 | 460.3 | 480.8 | 440.6 |
| 482.4 | 486.2 | 491.2 | 485.6 |
| 491.4 | 519.8 | 525.7 | 515.5 |
| 529.7 | 541.9 | 539.4 | 541.3 |
| 543.4 | 578.1 | 581.6 | 581.4 |
| 581.6 | 642.4 | 591.3 | 650.2 |

The Lyddane–Sachs–Teller relation checks the bookkeeping: the product of the squared frequencies with the field, over that without it, has to equal ε(0)/ε∞ along q. Along x the product is 4.091, and 15.494/3.787 = 4.091. Along y the product is 4.723, and 17.929/3.796 = 4.723. Along z the product is 3.310, and 12.024/3.633 = 3.310.

Over all directions the highest polar vibration reaches 653 cm⁻¹, against 582 without the field.

## Error bars

The response was calculated again on the same structure in HSE06, from a mesh of 3×3×3, to see how much rests on the functional. That run printed:

```
  ε∞ (high-frequency dielectric tensor):
        3.620728     0.045961     0.051454
        0.045961     3.611086    -0.042812
        0.051454    -0.042812     3.491448
  Born effective charges Z* (e; rows j = field, columns β = displacement):
    site 0:
         0.93333    0.10766   -0.04342
         0.05431    0.96782    0.03307
        -0.09241    0.08132    1.13601
    site 1:
         0.93333    0.10766   -0.04342
         0.05431    0.96782    0.03307
        -0.09241    0.08132    1.13601
    site 2:
         1.09093   -0.03648    0.00829
        -0.04398    1.00378   -0.05113
        -0.00460   -0.03716    0.76985
    site 3:
         1.09093   -0.03648    0.00829
        -0.04398    1.00378   -0.05113
        -0.00460   -0.03716    0.76985
    site 4:
        -2.02210   -0.41466    0.06168
        -0.55047   -2.95870   -0.26392
         0.11482   -0.16575   -2.39692
    site 5:
        -2.51696    0.43407   -0.10695
         0.53792   -2.28172    0.21487
        -0.05259    0.14073   -2.27108
    site 6:
        -2.28129    0.02961   -0.62312
         0.06092   -1.89312    0.25830
        -0.69997    0.23930   -2.58545
    site 7:
        -2.84343   -0.40189    0.48894
        -0.37934   -2.39973   -0.08860
         0.51645   -0.14408   -1.90250
    site 8:
        -2.84343   -0.40189    0.48894
        -0.37934   -2.39973   -0.08860
         0.51645   -0.14408   -1.90250
    site 9:
        -2.28129    0.02961   -0.62312
         0.06092   -1.89312    0.25830
        -0.69997    0.23930   -2.58545
    site 10:
        -2.51696    0.43407   -0.10695
         0.53792   -2.28172    0.21487
        -0.05259    0.14073   -2.27108
    site 11:
        -2.02210   -0.41466    0.06168
        -0.55047   -2.95870   -0.26392
         0.11482   -0.16575   -2.39692
    site 12:
         2.38418   -0.13902   -0.06111
        -0.08329    2.37061    0.09615
         0.09716    0.03763    2.86452
    site 13:
         2.38418   -0.13902   -0.06111
        -0.08329    2.37061    0.09615
         0.09716    0.03763    2.86452
    site 14:
         5.25534    0.42070    0.27568
         0.40393    5.19107   -0.19874
         0.12114   -0.15198    4.38557
    site 15:
         5.25534    0.42070    0.27568
         0.40393    5.19107   -0.19874
         0.12114   -0.15198    4.38557
  Z* charge neutrality: 5.798e-6 e pre-enforcement
```

Its mean ε∞ is 3.5744, and its Born charges differ from the first run's by at most 0.055 e.

The mean of ε∞ is 3.74 ± 0.03. Worked out again, it changes by 0.024 with ε∞ raised by the program's estimate of its error. With the field's response in HSE06 instead it is 3.57, which the error bar leaves out.

The mean static permittivity is 15.15 ± 0.13. Worked out again, it changes by 0.016 with every frequency raised by 0.06%, as the tests moved the first frozen mode, with its noise added in quadrature; by 0.117 with the Born charges raised by the program's estimate of their error; by 0.024 with ε∞ raised by the program's estimate of its error. In quadrature those give 0.121. With the field's response in HSE06 instead it is 14.92, which the error bar leaves out.

The error bars are numerical, and rounded up. They leave out the functional's own error, which is usually the larger, and all effects of temperature.

```
Our DFT code, r²SCAN, ε∞ and the Born charges: 16 atoms (P-1 at rest), 4×4×3 k-points, 500 eV, 17 s on one NVIDIA GB200 GPU
Our DFT code, HSE06, ε∞ and the Born charges: 16 atoms (P-1 at rest), 3×3×3 k-points, 500 eV, 19 s on one NVIDIA GB200 GPU
```

## Limits

The static value is harmonic, at 0 K and fixed cell shape, and leaves out any conduction by ions or electrons.
